# Thermal expansion and heat capacity: Ba4SnW3O14, polymorph S1

The nominal charges in Ba4SnW3O14 are Ba +2, Sn +2, W +6 and O -2.

The phonons here are calculated in the learned interatomic potential that was used for the structure search.

A harmonic crystal doesn't expand. A real one does because its frequencies change with strain, so that straining it can lower the phonons' free energy at the cost of some elastic energy. Two routes are taken. The first expands to first order about the static structure, which gives every direction. The second finds the least of the free energy over several volumes, which also gives the bulk modulus against temperature, but it keeps the static shape of the cell at each volume. Neither includes the change of frequency that the phonons' own amplitudes bring.

## Polymorph S1

The structure (Cm, 22 atoms) was taken from DFT and relaxed again in the learned potential, since phonons need a structure at rest in the forces that are used. Its volume went from 15.258 to 15.122 Å³ per atom, a change of −0.9%, and the furthest that an atom moved within the cell was 0.026 Å. The conventional cell is then a = 8.457, b = 11.555 and c = 7.151 Å, with α = 90.0°, β = 107.8° and γ = 90.0°.

The force constants come from moving each of the 22 atoms of the primitive cell by ±0.02 Å along three axes, in a supercell of 2728 atoms whose shortest repeat is 36.0 Å. On a mesh of 8×10×10 wave vectors, which avoids Γ, the frequencies reach 27.28 THz and average 9.78 THz. The lowest is 0.11 THz, so none is imaginary.

The mesh's modes are spread as follows, per atom of the crystal. Each mode is divided among the elements by their shares of its kinetic energy.

| Frequency (THz) | All | O | Sn | Ba | W |
| --- | --- | --- | --- | --- | --- |
| 0.00 to 0.91 | 0.0117 | 0.0017 | 0.0010 | 0.0045 | 0.0045 |
| 0.91 to 1.82 | 0.1265 | 0.0194 | 0.0076 | 0.0556 | 0.0439 |
| 1.82 to 2.73 | 0.3219 | 0.0354 | 0.0162 | 0.2076 | 0.0627 |
| 2.73 to 3.64 | 0.2955 | 0.0518 | 0.0224 | 0.1550 | 0.0663 |
| 3.64 to 4.55 | 0.2068 | 0.0643 | 0.0200 | 0.0737 | 0.0488 |
| 4.55 to 5.46 | 0.2097 | 0.0859 | 0.0435 | 0.0287 | 0.0515 |
| 5.46 to 6.37 | 0.1284 | 0.0813 | 0.0127 | 0.0080 | 0.0263 |
| 6.37 to 7.28 | 0.1053 | 0.0864 | 0.0025 | 0.0035 | 0.0130 |
| 7.28 to 8.18 | 0.1386 | 0.1215 | 0.0028 | 0.0029 | 0.0114 |
| 8.18 to 9.09 | 0.1205 | 0.1061 | 0.0024 | 0.0016 | 0.0103 |
| 9.09 to 10.00 | 0.1469 | 0.1315 | 0.0017 | 0.0016 | 0.0121 |
| 10.00 to 10.91 | 0.1106 | 0.1016 | 0.0004 | 0.0006 | 0.0079 |
| 10.91 to 11.82 | 0.1284 | 0.1191 | 0.0003 | 0.0006 | 0.0085 |
| 11.82 to 12.73 | 0.1806 | 0.1724 | 0.0003 | 0.0006 | 0.0072 |
| 12.73 to 13.64 | 0.0861 | 0.0834 | 0.0002 | 0.0002 | 0.0022 |
| 13.64 to 14.55 | 0.0461 | 0.0444 | 0.0001 | 0.0002 | 0.0015 |
| 15.46 to 16.37 | 0.0749 | 0.0727 | 0.0011 | 0.0001 | 0.0010 |
| 16.37 to 17.28 | 0.0160 | 0.0155 | 0.0002 | 0.0000 | 0.0003 |
| 18.19 to 19.10 | 0.0262 | 0.0250 | 0.0002 | 0.0000 | 0.0010 |
| 19.10 to 20.01 | 0.0651 | 0.0624 | 0.0001 | 0.0000 | 0.0026 |
| 20.01 to 20.92 | 0.0365 | 0.0343 | 0.0001 | 0.0001 | 0.0020 |
| 20.92 to 21.83 | 0.0683 | 0.0637 | 0.0001 | 0.0001 | 0.0044 |
| 21.83 to 22.74 | 0.0749 | 0.0696 | 0.0001 | 0.0001 | 0.0051 |
| 22.74 to 23.64 | 0.0953 | 0.0870 | 0.0000 | 0.0001 | 0.0082 |
| 23.64 to 24.55 | 0.0413 | 0.0375 | 0.0000 | 0.0001 | 0.0037 |
| 24.55 to 25.46 | 0.0015 | 0.0013 | 0.0000 | 0.0000 | 0.0001 |
| 25.46 to 26.37 | 0.0467 | 0.0452 | 0.0001 | 0.0000 | 0.0014 |
| 26.37 to 27.28 | 0.0897 | 0.0886 | 0.0001 | 0.0000 | 0.0010 |

### Heat capacity and entropy

With x = hν/kT, a mode adds k·x²eˣ/(eˣ − 1)² to the heat capacity, k[x/(eˣ − 1) − ln(1 − e⁻ˣ)] to the entropy, and hν/2 + kT ln(1 − e⁻ˣ) to the free energy. These are averaged over the mesh, and given per atom. The mean square frequency is 149.22 THz², which corresponds to a Debye temperature of (h/k)·√(5⟨ν²⟩/3) = 757 K.

| T (K) | Free energy (meV) | Energy (meV) | Entropy (k) | Cv (k) | Cv (J/(g K)) |
| --- | --- | --- | --- | --- | --- |
| 0 | 60.70 | 60.70 | 0.0000 | 0.0000 | 0.0000 |
| 30 | 60.62 | 60.91 | 0.1130 | 0.2761 | 0.0350 |
| 40 | 60.48 | 61.23 | 0.2165 | 0.4511 | 0.0572 |
| 50 | 60.24 | 61.69 | 0.3351 | 0.6150 | 0.0779 |
| 75 | 59.18 | 63.40 | 0.6530 | 0.9635 | 0.1221 |
| 100 | 57.43 | 65.79 | 0.9702 | 1.2460 | 0.1579 |
| 125 | 55.01 | 68.74 | 1.2742 | 1.4801 | 0.1876 |
| 150 | 51.95 | 72.14 | 1.5618 | 1.6756 | 0.2123 |
| 200 | 44.07 | 80.05 | 2.0880 | 1.9805 | 0.2510 |
| 250 | 34.05 | 89.09 | 2.5551 | 2.2030 | 0.2792 |
| 300 | 22.12 | 98.96 | 2.9721 | 2.3677 | 0.3000 |
| 350 | 8.50 | 109.44 | 3.3467 | 2.4908 | 0.3156 |
| 400 | −6.67 | 120.38 | 3.6857 | 2.5838 | 0.3274 |
| 450 | −23.22 | 131.67 | 3.9943 | 2.6551 | 0.3364 |
| 500 | −41.05 | 143.23 | 4.2771 | 2.7104 | 0.3435 |
| 600 | −80.12 | 166.95 | 4.7787 | 2.7888 | 0.3534 |
| 700 | −123.21 | 191.22 | 5.2127 | 2.8400 | 0.3599 |
| 800 | −169.81 | 215.85 | 5.5943 | 2.8749 | 0.3643 |
| 900 | −219.51 | 240.74 | 5.9345 | 2.8997 | 0.3674 |
| 1000 | −271.99 | 265.81 | 6.2410 | 2.9179 | 0.3698 |

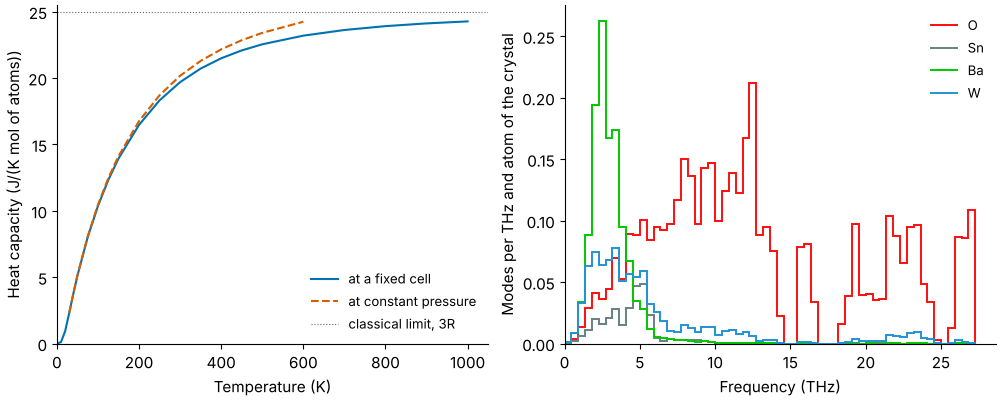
The lattice's heat capacity in S1 (left), and the density of the phonons from which it comes, divided among the elements by their shares of each mode's kinetic energy (right). The curve at constant pressure ends before the strain from warming passes 1.7% in the mean or 3% in one direction.

### Stiffness

The cell was strained by ±0.6% in each of the six Voigt directions, with shears as engineering strains, and its atoms were relaxed each time. x, y and z are the Cartesian axes in which the conventional cell's unit vectors are a = (1.000, 0.000, 0.000), b = (0.000, 1.000, 0.000), c = (−0.306, 0.000, 0.952). Stresses are in GPa, and positive in tension.

| Strain | xx | yy | zz | yz | xz | xy | Energy (meV/atom) | Largest shift (Å) |
| --- | --- | --- | --- | --- | --- | --- | --- | --- |
| +xx | 0.406 | 0.364 | 0.194 | 0.000 | 0.038 | 0.000 | 0.117 | 0.023 |
| −xx | −0.431 | −0.378 | −0.188 | 0.000 | −0.040 | 0.000 | 0.118 | 0.025 |
| +yy | 0.363 | 0.937 | 0.187 | 0.000 | 0.035 | 0.000 | 0.270 | 0.011 |
| −yy | −0.368 | −0.978 | −0.181 | 0.000 | −0.032 | 0.000 | 0.276 | 0.011 |
| +zz | 0.192 | 0.185 | 0.741 | 0.000 | −0.067 | 0.000 | 0.215 | 0.017 |
| −zz | −0.180 | −0.185 | −0.791 | 0.000 | 0.076 | 0.000 | 0.222 | 0.018 |
| +yz | 0.001 | 0.000 | −0.003 | 0.162 | 0.001 | 0.038 | 0.048 | 0.010 |
| −yz | 0.001 | 0.000 | −0.003 | −0.162 | 0.001 | −0.038 | 0.049 | 0.010 |
| +xz | 0.038 | 0.032 | −0.072 | 0.000 | 0.197 | 0.000 | 0.058 | 0.011 |
| −xz | −0.042 | −0.038 | 0.067 | 0.000 | −0.196 | 0.000 | 0.058 | 0.011 |
| +xy | −0.009 | −0.010 | −0.006 | 0.038 | 0.001 | 0.409 | 0.118 | 0.017 |
| −xy | −0.009 | −0.010 | −0.006 | −0.038 | 0.001 | −0.409 | 0.118 | 0.017 |

Each column of the stiffness is the difference between two such stresses over 0.012. So C₁₁ = (0.406 − (−0.431))/0.012 = 69.8 GPa. Making the matrix symmetric and giving it the relaxed structure's symmetry changes no entry by more than 0.5 GPa.

| C (GPa) | xx | yy | zz | yz | xz | xy |
| --- | --- | --- | --- | --- | --- | --- |
| xx | 69.8 | 61.4 | 31.4 | 0.0 | 6.6 | 0.0 |
| yy | 61.4 | 159.5 | 30.7 | 0.0 | 5.7 | 0.0 |
| zz | 31.4 | 30.7 | 127.6 | 0.0 | −11.8 | 0.0 |
| yz | 0.0 | 0.0 | 0.0 | 27.1 | 0.0 | 6.3 |
| xz | 6.6 | 5.7 | −11.8 | 0.0 | 32.7 | 0.0 |
| xy | 0.0 | 0.0 | 0.0 | 6.3 | 0.0 | 68.1 |

Its least eigenvalue is 26.1 GPa, so it resists every strain. Its inverse is the compliance S, and one over the sum of S's upper left nine entries is the static bulk modulus under even pressure, 58.4 GPa.

### Grüneisen parameters

The force constants were calculated again in each of the twelve strained cells. A mode with eigenvector e and angular frequency ω then has γᵢ = −⟨e|∂D/∂εᵢ|e⟩/(2ω²) = −∂ln ω/∂εᵢ, where D is the dynamical matrix, and its volume parameter is the mean of γ along x, y and z. The optical modes at Γ are these. Each tensor is given the relaxed structure's symmetry, since a supercell can have less. Modes within 0.005 THz share their mean. No separate long-range electric term is added to the phonons, so the splitting of longitudinal from transverse optical modes is missing at Γ and rough near it.

| Mode | THz | Mostly | γ xx | γ yy | γ zz | γ volume |
| --- | --- | --- | --- | --- | --- | --- |
| 4 | 1.52 | Ba 52% | 14.17 | 3.96 | 2.43 | 6.85 |
| 5 | 1.73 | Ba 53% | 2.98 | 0.91 | 1.42 | 1.77 |
| 6 | 1.79 | Ba 69% | 1.69 | −4.05 | −1.72 | −1.36 |
| 7 | 1.99 | Ba 79% | 0.88 | 3.86 | 3.23 | 2.66 |
| 8 | 2.09 | Ba 45% | 1.56 | −1.05 | 2.14 | 0.88 |
| 9 | 2.36 | Ba 80% | 1.00 | 2.76 | 3.29 | 2.35 |
| 10 | 2.41 | Ba 76% | 2.92 | 2.40 | 2.81 | 2.71 |
| 11 | 2.55 | Ba 84% | 2.87 | 1.45 | 1.26 | 1.86 |
| 12 | 2.70 | Ba 79% | 1.54 | 0.74 | 2.43 | 1.57 |
| 13 | 3.10 | O 47% | 5.33 | 5.04 | 1.84 | 4.07 |
| 14 | 3.14 | Ba 42% | 1.40 | 1.89 | 1.07 | 1.45 |
| 15 | 3.21 | Ba 48% | 1.11 | 2.01 | 4.61 | 2.58 |
| 16 | 3.28 | O 42% | 1.33 | 0.65 | 4.58 | 2.18 |
| 17 | 3.60 | Ba 39% | 2.22 | 2.67 | 2.66 | 2.52 |
| 18 | 3.82 | Ba 44% | 0.77 | 0.65 | 2.54 | 1.32 |
| 19 | 4.18 | O 54% | 0.02 | 2.59 | 2.26 | 1.62 |
| 20 | 4.31 | Ba 42% | 3.11 | 3.05 | 0.42 | 2.20 |
| 21 | 4.49 | W 46% | 0.74 | 1.17 | 1.06 | 0.99 |
| 22 | 4.80 | O 37% | 2.29 | 2.35 | 0.79 | 1.81 |
| 23 | 5.08 | W 33% | 1.80 | 1.90 | 0.66 | 1.45 |
| 24 | 5.10 | Sn 31% | 1.26 | 1.57 | 2.10 | 1.64 |
| 25 | 5.39 | O 45% | 1.01 | 1.61 | 0.25 | 0.95 |
| 26 | 5.41 | O 40% | 0.51 | 1.33 | 1.40 | 1.08 |
| 27 | 5.63 | O 35% | 1.30 | 2.05 | 1.10 | 1.48 |
| 28 | 6.10 | O 84% | 1.75 | 0.95 | 1.27 | 1.32 |
| 29 | 6.33 | O 94% | 2.97 | 1.85 | 0.51 | 1.78 |
| 30 | 6.66 | O 82% | 1.28 | 1.48 | 1.04 | 1.26 |
| 31 | 7.05 | O 77% | 0.19 | 1.84 | 1.41 | 1.15 |
| 32 | 7.27 | O 84% | 1.73 | 1.80 | 0.95 | 1.49 |
| 33 | 7.85 | O 87% | 0.72 | 0.48 | 1.26 | 0.82 |
| 34 | 8.05 | O 95% | 1.48 | 0.54 | 0.18 | 0.73 |
| 35 | 8.08 | O 94% | 1.67 | 1.34 | 1.36 | 1.45 |
| 36 | 8.70 | O 92% | 1.16 | 0.85 | 0.62 | 0.87 |
| 37 | 8.93 | O 86% | −0.06 | 0.56 | 0.45 | 0.32 |
| 38 | 9.38 | O 93% | 0.94 | 0.62 | 0.93 | 0.83 |
| 39 | 9.61 | O 84% | 0.35 | 0.29 | 0.24 | 0.29 |
| 40 | 9.70 | O 91% | 0.90 | 0.24 | −0.13 | 0.33 |
| 41 | 10.14 | O 95% | 0.37 | 0.63 | 0.72 | 0.57 |
| 42 | 10.55 | O 82% | 0.50 | 0.31 | 0.28 | 0.37 |
| 43 | 10.68 | O 88% | 0.08 | 0.27 | 0.94 | 0.43 |
| 44 | 10.94 | O 88% | 0.49 | 0.29 | 0.45 | 0.41 |
| 45 | 11.29 | O 94% | 0.40 | 0.58 | 0.06 | 0.35 |
| 46 | 11.65 | O 92% | 0.93 | 0.36 | 0.59 | 0.63 |
| 47 | 11.81 | O 95% | 0.92 | 0.47 | 0.26 | 0.55 |
| 48 | 12.31 | O 96% | 0.47 | 0.79 | 0.34 | 0.53 |
| 49 | 12.60 | O 97% | 0.75 | 0.50 | 0.13 | 0.46 |
| 50 | 13.28 | O 98% | 0.60 | 0.53 | 0.37 | 0.50 |
| 51 | 13.37 | O 98% | 0.27 | 0.70 | 0.78 | 0.58 |
| 52 | 14.17 | O 97% | 0.13 | 0.59 | 0.63 | 0.45 |
| 53 | 15.64 | O 97% | 0.31 | 1.96 | 0.37 | 0.88 |
| 54 | 15.87 | O 98% | 0.43 | 0.81 | 0.50 | 0.58 |
| 55 | 18.40 | O 95% | −0.98 | 0.63 | 0.07 | −0.09 |
| 56 | 19.37 | O 96% | 0.06 | 0.75 | 0.70 | 0.50 |
| 57 | 19.99 | O 95% | 0.01 | 0.95 | 0.30 | 0.42 |
| 58 | 21.41 | O 93% | 0.57 | 0.56 | 0.49 | 0.54 |
| 59 | 21.62 | O 95% | −1.03 | 0.11 | 0.04 | −0.29 |
| 60 | 21.81 | O 94% | −0.09 | 0.00 | 0.19 | 0.03 |
| 61 | 22.59 | O 93% | 0.16 | 0.71 | 0.29 | 0.38 |
| 62 | 23.03 | O 91% | 0.32 | 0.24 | 0.77 | 0.44 |
| 63 | 23.34 | O 90% | −0.15 | 0.24 | 0.20 | 0.10 |
| 64 | 25.70 | O 97% | 0.10 | 0.35 | 0.26 | 0.24 |
| 65 | 26.92 | O 99% | 0.04 | 0.47 | 0.29 | 0.27 |
| 66 | 26.95 | O 98% | 0.19 | 0.32 | 0.10 | 0.20 |

Over the whole mesh, with the branches numbered by frequency at each wave vector:

| Branch | Range (THz) | Mean γ | Its standard deviation | Heat capacity at 300 K (k) | Mostly |
| --- | --- | --- | --- | --- | --- |
| 1 | 0.11 to 1.95 | 2.68 | 1.50 | 0.997 | W 38% |
| 2 | 0.34 to 2.10 | 2.66 | 0.73 | 0.995 | Ba 45% |
| 3 | 0.43 to 2.23 | 2.78 | 0.98 | 0.994 | Ba 50% |
| 4 | 1.47 to 2.29 | 2.66 | 1.03 | 0.992 | Ba 53% |
| 5 | 1.71 to 2.38 | 2.28 | 0.60 | 0.991 | Ba 58% |
| 6 | 1.83 to 2.43 | 2.21 | 0.74 | 0.990 | Ba 64% |
| 7 | 1.93 to 2.62 | 2.37 | 0.50 | 0.989 | Ba 62% |
| 8 | 2.02 to 2.68 | 2.20 | 0.48 | 0.988 | Ba 66% |
| 9 | 2.34 to 2.73 | 2.17 | 0.45 | 0.986 | Ba 70% |
| 10 | 2.43 to 2.85 | 2.33 | 0.30 | 0.985 | Ba 69% |
| 11 | 2.55 to 2.99 | 2.15 | 0.32 | 0.984 | Ba 64% |
| 12 | 2.71 to 3.08 | 1.93 | 0.37 | 0.982 | Ba 61% |
| 13 | 2.91 to 3.26 | 2.24 | 0.36 | 0.980 | Ba 49% |
| 14 | 3.04 to 3.40 | 2.05 | 0.30 | 0.978 | Ba 52% |
| 15 | 3.21 to 3.56 | 2.02 | 0.31 | 0.976 | Ba 50% |
| 16 | 3.30 to 3.67 | 1.95 | 0.31 | 0.975 | Ba 50% |
| 17 | 3.47 to 3.80 | 2.06 | 0.27 | 0.972 | Ba 48% |
| 18 | 3.61 to 4.00 | 1.84 | 0.25 | 0.970 | Ba 47% |
| 19 | 3.74 to 4.31 | 1.59 | 0.21 | 0.966 | Ba 37% |
| 20 | 3.99 to 4.41 | 1.51 | 0.26 | 0.963 | O 34% |
| 21 | 4.24 to 4.58 | 1.64 | 0.24 | 0.959 | O 39% |
| 22 | 4.32 to 4.80 | 1.36 | 0.27 | 0.956 | O 40% |
| 23 | 4.55 to 5.06 | 1.31 | 0.12 | 0.952 | O 35% |
| 24 | 4.79 to 5.17 | 1.38 | 0.15 | 0.948 | O 44% |
| 25 | 5.04 to 5.44 | 1.04 | 0.22 | 0.944 | O 46% |
| 26 | 5.18 to 5.57 | 0.95 | 0.15 | 0.940 | O 37% |
| 27 | 5.38 to 5.93 | 1.47 | 0.13 | 0.935 | O 57% |
| 28 | 5.61 to 6.32 | 1.45 | 0.14 | 0.927 | O 72% |
| 29 | 6.16 to 6.61 | 1.43 | 0.25 | 0.919 | O 73% |
| 30 | 6.54 to 7.13 | 1.44 | 0.14 | 0.909 | O 83% |
| 31 | 6.86 to 7.47 | 1.18 | 0.17 | 0.898 | O 84% |
| 32 | 7.27 to 7.75 | 1.19 | 0.17 | 0.887 | O 88% |
| 33 | 7.57 to 8.12 | 1.04 | 0.16 | 0.880 | O 88% |
| 34 | 7.76 to 8.49 | 0.95 | 0.19 | 0.872 | O 87% |
| 35 | 7.95 to 8.71 | 0.85 | 0.19 | 0.864 | O 88% |
| 36 | 8.25 to 9.03 | 0.73 | 0.20 | 0.856 | O 89% |
| 37 | 8.86 to 9.28 | 0.43 | 0.16 | 0.841 | O 87% |
| 38 | 9.04 to 9.62 | 0.59 | 0.09 | 0.834 | O 89% |
| 39 | 9.38 to 9.94 | 0.45 | 0.13 | 0.823 | O 90% |
| 40 | 9.66 to 10.19 | 0.44 | 0.08 | 0.815 | O 91% |
| 41 | 10.05 to 10.59 | 0.50 | 0.07 | 0.802 | O 93% |
| 42 | 10.43 to 10.84 | 0.47 | 0.09 | 0.791 | O 92% |
| 43 | 10.64 to 11.24 | 0.49 | 0.09 | 0.778 | O 91% |
| 44 | 11.01 to 11.49 | 0.44 | 0.09 | 0.767 | O 92% |
| 45 | 11.30 to 11.83 | 0.55 | 0.09 | 0.755 | O 94% |
| 46 | 11.65 to 12.10 | 0.58 | 0.05 | 0.745 | O 94% |
| 47 | 11.83 to 12.44 | 0.53 | 0.07 | 0.735 | O 94% |
| 48 | 12.22 to 12.59 | 0.49 | 0.05 | 0.727 | O 96% |
| 49 | 12.47 to 12.73 | 0.50 | 0.03 | 0.720 | O 97% |
| 50 | 12.60 to 13.27 | 0.53 | 0.03 | 0.709 | O 97% |
| 51 | 13.09 to 13.67 | 0.51 | 0.03 | 0.691 | O 96% |
| 52 | 13.79 to 14.31 | 0.44 | 0.03 | 0.669 | O 96% |
| 53 | 15.62 to 16.17 | 0.86 | 0.06 | 0.602 | O 97% |
| 54 | 15.94 to 16.82 | 0.57 | 0.06 | 0.583 | O 97% |
| 55 | 18.36 to 19.43 | 0.17 | 0.16 | 0.489 | O 96% |
| 56 | 19.26 to 19.86 | 0.48 | 0.08 | 0.469 | O 96% |
| 57 | 19.97 to 21.47 | 0.23 | 0.14 | 0.435 | O 94% |
| 58 | 20.99 to 21.64 | 0.15 | 0.19 | 0.407 | O 93% |
| 59 | 21.46 to 22.02 | 0.11 | 0.12 | 0.394 | O 93% |
| 60 | 21.87 to 22.83 | 0.26 | 0.16 | 0.377 | O 93% |
| 61 | 22.56 to 23.25 | 0.32 | 0.07 | 0.360 | O 92% |
| 62 | 23.01 to 23.65 | 0.30 | 0.09 | 0.347 | O 91% |
| 63 | 23.33 to 24.80 | 0.20 | 0.08 | 0.330 | O 91% |
| 64 | 25.69 to 26.35 | 0.21 | 0.03 | 0.278 | O 97% |
| 65 | 26.29 to 26.93 | 0.21 | 0.01 | 0.264 | O 98% |
| 66 | 26.92 to 27.28 | 0.25 | 0.01 | 0.253 | O 99% |

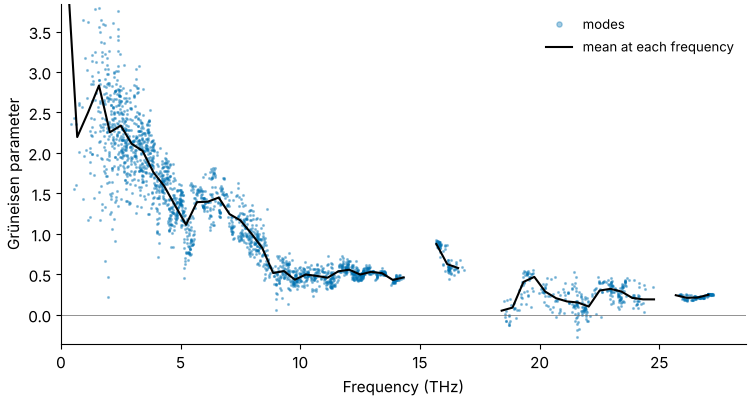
The volume Grüneisen parameters of 2,500 modes of S1 picked at random from the mesh, of which 15 lie outside the plot. A positive one softens as the crystal swells. Modes with a negative one hold 0.6% of the heat capacity at 300 K.

### Expansion to first order

Warming at a fixed cell builds up a thermal pressure, positive in compression, whose slope with temperature is Σ c·γᵢ/V over the modes, where c is a mode's heat capacity. Letting the cell yield turns that into α = S·Σ c·γ/V. At 300 K, Cv = 2.3677 k per atom and V = 15.122 Å³ per atom, so Cv/V = 2.1617 MPa/K.

| Direction | γ, weighted by heat capacity | Thermal pressure's slope (MPa/K) | α (10⁻⁶/K) |
| --- | --- | --- | --- |
| xx | 1.438 | 3.108 | 43.42 |
| yy | 1.296 | 2.802 | 0.40 |
| zz | 1.231 | 2.661 | 7.52 |
| yz | 0.000 | 0.000 | 0.00 |
| xz | −0.325 | −0.702 | −27.56 |
| xy | 0.000 | 0.000 | 0.00 |

The first three add up to a volume coefficient of 51.3×10⁻⁶/K, and the shears are engineering strains. The tensor's principal values are 0.4, 2.8, 48.1×10⁻⁶/K. Zero-point motion alone swells the static cell by 0.65% in volume. The heat capacity at constant pressure adds T·V·α·C·α, which is 0.0576 k per atom at 300 K.

| T (K) | γ = αBV/Cv | α along a (10⁻⁶/K) | along b | along c | α volume | Volume over the static one (%) | Cp (J/(K mol of atoms)) |
| --- | --- | --- | --- | --- | --- | --- | --- |
| 30 | 2.722 | 12.74 | −1.76 | 4.49 | 11.75 | 0.658 | 2.299 |
| 40 | 2.522 | 18.07 | −1.95 | 6.94 | 17.78 | 0.673 | 3.760 |
| 50 | 2.375 | 22.32 | −1.94 | 8.93 | 22.83 | 0.693 | 5.131 |
| 75 | 2.116 | 29.67 | −1.67 | 12.27 | 31.87 | 0.763 | 8.060 |
| 100 | 1.933 | 34.29 | −1.41 | 14.27 | 37.66 | 0.850 | 10.451 |
| 125 | 1.797 | 37.35 | −1.18 | 15.58 | 41.59 | 0.949 | 12.442 |
| 150 | 1.694 | 39.41 | −0.94 | 16.50 | 44.37 | 1.057 | 14.116 |
| 200 | 1.548 | 41.76 | −0.45 | 17.70 | 47.94 | 1.289 | 16.749 |
| 250 | 1.453 | 42.87 | 0.02 | 18.42 | 50.02 | 1.534 | 18.698 |
| 300 | 1.387 | 43.42 | 0.40 | 18.90 | 51.34 | 1.788 | 20.166 |
| 350 | 1.341 | 43.70 | 0.71 | 19.23 | 52.22 | 2.047 | 21.286 |
| 400 | 1.308 | 43.86 | 0.96 | 19.47 | 52.84 | 2.309 | 22.155 |
| 450 | 1.284 | 43.95 | 1.15 | 19.64 | 53.28 | 2.575 | 22.843 |
| 500 | 1.265 | 44.00 | 1.30 | 19.78 | 53.61 | 2.842 | 23.397 |
| 600 | 1.240 | 44.06 | 1.51 | 19.96 | 54.07 | 3.381 | 24.236 |

Under 30 K the mesh is too coarse for the few modes that count. By 700 K the strain from warming has passed 1.7% in the mean or 3% in one direction, and a theory of first order gives no value.

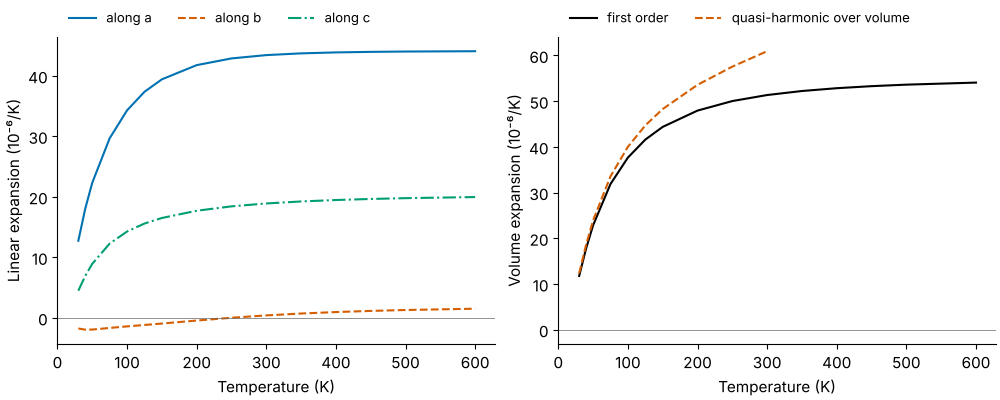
The coefficients of thermal expansion of S1, along the conventional cell's axes to first order (left) and of its volume (right). The first-order curves end before the strain from warming passes 1.7% in the mean or 3% in one direction. The quasi-harmonic curve ends where its least free energy leaves the volumes in the fit, or at 1,000 K.

### The quasi-harmonic approximation over volume

At each of these volumes the cell's shape and the atoms were relaxed in the static potential, and the phonons were calculated again. Energies are in meV per atom, the static one being measured from the static minimum.

| Change (%) | Volume (Å³/atom) | Static energy | Static pressure (GPa) | Lowest mode (THz) | Mean (THz) | Phonons' free energy at 0 K | 300 K | 600 K | 900 K | In the fit |
| --- | --- | --- | --- | --- | --- | --- | --- | --- | --- | --- |
| −3.5 | 14.593 | 3.70 | 2.347 | 0.19 | 9.992 | 61.99 | 25.49 | −73.79 | −210.13 | yes |
| −2.0 | 14.820 | 1.16 | 1.267 | 0.17 | 9.903 | 61.44 | 24.10 | −76.38 | −213.97 | yes |
| −1.0 | 14.971 | 0.28 | 0.606 | 0.13 | 9.846 | 61.08 | 23.17 | −78.15 | −216.58 | yes |
| 0.0 | 15.122 | 0.00 | 0.000 | 0.11 | 9.785 | 60.70 | 22.12 | −80.12 | −219.51 | yes |
| 1.0 | 15.273 | 0.27 | −0.570 | 0.13 | 9.730 | 60.36 | 21.19 | −81.88 | −222.12 | yes |
| 2.0 | 15.424 | 1.06 | −1.098 | 0.04 | 9.675 | 60.02 | 20.21 | −83.75 | −224.89 | yes |
| 3.5 | 15.651 | 3.14 | −1.833 | 0.08i | 9.593 | 59.51 | 18.73 | −86.55 | −229.05 | no |
| 5.0 | 15.878 | 6.21 | −2.467 | 0.19i | 9.514 | 59.02 | 17.14 | −89.59 | −233.56 | no |
| 7.0 | 16.181 | 11.46 | −3.179 | 0.09i | 9.435 | 58.53 | 16.02 | −91.69 | −236.66 | no |
| 9.5 | 16.559 | 19.65 | −3.637 | 0.09i | 9.367 | 58.11 | 14.59 | −94.45 | −240.78 | no |

Modes that are imaginary or under 0.1 THz are left out of the sums, and take their entropy with them. So the fit uses the longest run of volumes round the static one in which a real lowest mode keeps a third of its frequency, the share that is left out changes by under 0.05%, the cell relaxed, and the results lie on smooth curves.

The static energy is fitted by a third-order Birch–Murnaghan curve, which gives the calculated pressures within 0.01 GPa, and the phonons' free energy by a parabola, which misses it at 300 K by at most 0.047 meV per atom. Their sum F is least at the equilibrium volume. There B = V·∂²F/∂V², α = (∂s/∂V)/B with s the entropy, and Cp = Cv + T·V·B·α².

| T (K) | Volume (Å³/atom) | B (GPa) | α volume (10⁻⁶/K) | The same to first order | Cp (J/(K mol of atoms)) |
| --- | --- | --- | --- | --- | --- |
| 0 | 15.2188 | 57.0 | 0.0 | 0.0 | 0.000 |
| 50 | 15.2263 | 56.6 | 23.9 | 22.8 | 5.205 |
| 75 | 15.2373 | 56.2 | 33.5 | 31.9 | 8.135 |
| 100 | 15.2515 | 55.6 | 40.0 | 37.7 | 10.523 |
| 125 | 15.2677 | 55.0 | 44.7 | 41.6 | 12.512 |
| 150 | 15.2856 | 54.4 | 48.3 | 44.4 | 14.185 |
| 200 | 15.3247 | 53.1 | 53.6 | 47.9 | 16.821 |
| 250 | 15.3673 | 51.8 | 57.6 | 50.0 | 18.781 |
| 300 | 15.4128 | 50.4 | 60.9 | 51.3 | 20.269 |

By 350 K the least free energy has left the volumes in the fit, and no value is given.

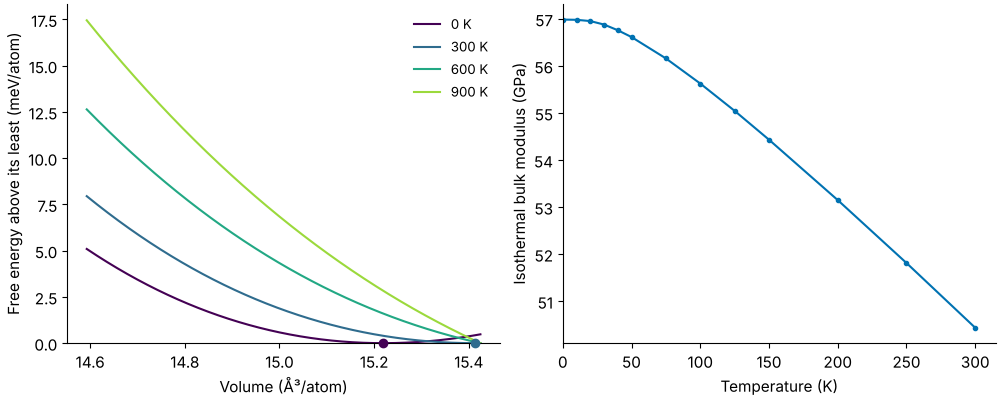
The fitted quasi-harmonic free energy of S1 against volume, each curve measured from its own lowest value, with a dot on each minimum that lies inside the range (left). The bulk modulus is the curvature at the minimum (right).

### Error bars

The first-order calculation was repeated with a supercell of 1188 atoms, a mesh of 6×6×6 and strains of ±1.0%. Its lowest mode is 0.38 THz. At 300 K the two runs give the following.

| Run | α along a (10⁻⁶/K) | along b | along c | α volume | γ = αBV/Cv | Static B (GPa) | Cp (J/(K mol of atoms)) | Entropy (J/(K mol of atoms)) |
| --- | --- | --- | --- | --- | --- | --- | --- | --- |
| Main | 43.42 | 0.40 | 18.90 | 51.34 | 1.39 | 58.40 | 20.17 | 24.71 |
| Repeated | 35.98 | 4.74 | 19.80 | 51.85 | 1.41 | 58.92 | 20.15 | 24.72 |

The fit over volume was repeated without an outer volume.

| Fit | B (GPa) | α volume (10⁻⁶/K) |
| --- | --- | --- |
| All volumes | 50.44 | 60.93 |
| Without the smallest | 52.12 | 57.30 |

The potential was tested against r²SCAN+rVV10 in a cell of 22 atoms of S1, at rest and with every atom moved at random by about 0.06 Å along each axis, one way and then the opposite way. The part of the forces that changes sign is harmonic, and the part that keeps its sign is anharmonic.

| Part | DFT's rms force (eV/Å) | The potential's over DFT's, by least squares | Rms miss |
| --- | --- | --- | --- |
| Harmonic | 1.6920 | 0.99 | 2% |
| Anharmonic | 0.3253 | 0.97 | 4% |

Scaling each set of constants to match DFT gives a further row. The expansion goes as the cubic constants over the square of the harmonic ones, γ as their plain ratio, B as the harmonic ones, and the entropy as −1.5R times their logarithm.

| Value | Source | Arithmetic | Change |
| --- | --- | --- | --- |
| Volume expansion, first order (10⁻⁶/K) | supercell, mesh and strain | 51.85 − 51.34 | 0.51 |
| Volume expansion, first order (10⁻⁶/K) | the two theories | 60.93 − 51.34 | 9.59 |
| Volume expansion, first order (10⁻⁶/K) | the potential against DFT | 51.34 × (0.99²/0.97 − 1) | 0.53 |
| Volume expansion, quasi-harmonic over volume (10⁻⁶/K) | the two theories | 51.34 − 60.93 | −9.59 |
| Volume expansion, quasi-harmonic over volume (10⁻⁶/K) | the fit's range | 57.30 − 60.93 | −3.63 |
| Volume expansion, quasi-harmonic over volume (10⁻⁶/K) | the potential against DFT | 60.93 × (0.99²/0.97 − 1) | 0.63 |
| Grüneisen parameter, αBV/Cv | supercell, mesh and strain | 1.41 − 1.39 | 0.02 |
| Grüneisen parameter, αBV/Cv | the two theories | 9.59 × 0.0270, which is BV/Cv in 10⁶ K | 0.26 |
| Grüneisen parameter, αBV/Cv | the potential against DFT | 1.39 × (0.99/0.97 − 1) | 0.03 |
| Cp (J/(K mol of atoms)) | supercell, mesh and strain | 20.15 − 20.17 | −0.02 |
| Cp (J/(K mol of atoms)) | the expansion's bar | 2 × 9.62/51.34 × 0.48, which is Cp − Cv | 0.18 |
| Vibrational entropy (J/(K mol of atoms)) | supercell, mesh and strain | 24.72 − 24.71 | 0.01 |
| Vibrational entropy (J/(K mol of atoms)) | the potential against DFT | 1.5R × ln 0.99 | −0.13 |
| Static bulk modulus (GPa) | supercell, mesh and strain | 58.92 − 58.40 | 0.52 |
| Static bulk modulus (GPa) | the potential against DFT | 58.40 × (1/0.99 − 1) | 0.59 |
| Bulk modulus, quasi-harmonic over volume (GPa) | the fit's range | 52.12 − 50.44 | 1.68 |
| Bulk modulus, quasi-harmonic over volume (GPa) | the potential against DFT | 50.44 × (1/0.99 − 1) | 0.51 |

A value's bar is the root of the sum of the squares of its changes, and at least one in the last place that is printed.

## The polymorph's values

| At 300 K | Value | Error bar | The bar covers |
| --- | --- | --- | --- |
| Volume expansion, first order (10⁻⁶/K) | 51.3 | ±9.6 | supercell, mesh and strain; the two theories; the potential against DFT |
| Volume expansion, quasi-harmonic over volume (10⁻⁶/K) | 60.9 | ±10.3 | the two theories; the fit's range; the potential against DFT |
| Grüneisen parameter, αBV/Cv | 1.39 | ±0.26 | supercell, mesh and strain; the two theories; the potential against DFT |
| Cp (J/(K mol of atoms)) | 20.17 | ±0.18 | supercell, mesh and strain; the expansion's bar |
| Vibrational entropy (J/(K mol of atoms)) | 24.71 | ±0.13 | supercell, mesh and strain; the potential against DFT |
| Static bulk modulus (GPa) | 58.4 | ±0.8 | supercell, mesh and strain; the potential against DFT |
| Bulk modulus, quasi-harmonic over volume (GPa) | 50.4 | ±1.8 | the fit's range; the potential against DFT |
| Cp (J/(g K)) | 0.307 | ±0.003 | supercell, mesh and strain; the expansion's bar |
| Debye temperature of the hot limit, from the mean square frequency (K) | 757 | not calculated | nothing |

The linear expansion of S1 at 300 K, to first order and in 10⁻⁶/K, is:

| Run | Along a | Along b | Along c | Least principal value | Middle | Greatest |
| --- | --- | --- | --- | --- | --- | --- |
| Main | 43.4 | 0.4 | 18.9 | 0.4 | 2.8 | 48.1 |
| Repeated with other settings | 36.0 | 4.7 | 19.8 | 4.7 | 7.0 | 40.1 |

No bar covers anharmonicity beyond the quasi-harmonic level or the functional's error. The test against DFT enters only as overall ratios of the forces in a fixed cell, and strains nothing, so the potential's error can be far over these bars, most of all in the bulk modulus. No separate long-range electric term is added to the phonons, so the splitting of longitudinal from transverse optical modes is missing at Γ and rough near it. Values above room temperature assume that the phase survives.
